# Infrared spectrum and reflectivity: Lu2Cr3I12F3, polymorph S1

The nominal charges in Lu2Cr3I12F3 are Lu +3, Cr +3, I -1 and F -1.

## The lines

A vibration absorbs infrared light if it moves charge. Its dipole p is the sum over the atoms of the Born charge times the mass-weighted eigenvector over the root of the mass. The modes are from r²SCAN+rVV10 with a Hubbard U of 3.8 eV on Cr and the Born charges from HSE06, both in our DFT code. A line's strength, averaged over directions, is 974.88 |p|² in km/mol of cells, with p in e/√amu. For the strongest, at 410 cm⁻¹ (Bu), that is 974.88 × 1.58610 = 1546.3 km/mol, or 773.1 for each of the cell's 2 formula units.

The log of the vibrations tells of the spins and the U.

| cm⁻¹ | µm | Symmetry | Strength (km/mol per formula unit) | Share of all (%) | Share along x, y, z (%) | Kinetic energy and motion |
| --- | --- | --- | --- | --- | --- | --- |
| 21.5 | 464.1 | Au (∥ b) | 0.0855 | 0.0 | 0 100 0 | I 76%, Lu 19% |
| 22.9 | 437.2 | Bu (⊥ b) | 0.101 | 0.0 | 60 0 40 | I 64%, Lu 28% |
| 26.1 | 382.7 | Bu (⊥ b) | 0.160 | 0.0 | 47 0 53 | I 95% |
| 29.6 | 338.2 | Au (∥ b) | 0.660 | 0.0 | 0 100 0 | I 54%, Lu 38% |
| 33.8 | 295.6 | Au (∥ b) | 0.481 | 0.0 | 0 100 0 | I 49%, Lu 43% |
| 41.2 | 242.7 | Bu (⊥ b) | 3.50 | 0.1 | 79 0 21 | I 58%, Lu 32% |
| 41.2 | 242.7 | Au (∥ b) | 0.0332 | 0.0 | 0 100 0 | I 50%, Lu 43% |
| 44.3 | 225.9 | Bu (⊥ b) | 0.155 | 0.0 | 51 0 49 | I 96% |
| 45.1 | 221.9 | Au (∥ b) | 0.448 | 0.0 | 0 100 0 | I 81% |
| 50.3 | 198.7 | Bu (⊥ b) | 1.69 | 0.1 | 96 0 4 | I 95% |
| 52.9 | 189.2 | Bu (⊥ b) | 2.16 | 0.1 | 93 0 7 | I 92% |
| 57.8 | 172.9 | Bu (⊥ b) | 1.23 | 0.0 | 48 0 52 | I 89% |
| 57.9 | 172.8 | Au (∥ b) | 0.385 | 0.0 | 0 100 0 | I 91% |
| 60.4 | 165.5 | Bu (⊥ b) | 1.14 | 0.0 | 33 0 67 | I 95% |
| 62.5 | 160.1 | Bu (⊥ b) | 0.359 | 0.0 | 83 0 17 | I 92% |
| 65.9 | 151.8 | Au (∥ b) | 0.0921 | 0.0 | 0 100 0 | I 89% |
| 66.6 | 150.2 | Bu (⊥ b) | 0.0747 | 0.0 | 97 0 3 | I 98% |
| 70.7 | 141.4 | Au (∥ b) | 0.163 | 0.0 | 0 100 0 | I 80% |
| 76.4 | 130.9 | Au (∥ b) | 0.330 | 0.0 | 0 100 0 | I 92% |
| 77.8 | 128.5 | Bu (⊥ b) | 2.66 | 0.1 | 88 0 12 | I 96% |
| 85.5 | 117.0 | Bu (⊥ b) | 0.201 | 0.0 | 96 0 4 | I 78% |
| 86.5 | 115.5 | Au (∥ b) | 0.0747 | 0.0 | 0 100 0 | I 92% |
| 90.9 | 110.0 | Bu (⊥ b) | 9.34 | 0.3 | 96 0 4 | I 78% |
| 92.7 | 107.9 | Au (∥ b) | 21.0 | 0.8 | 0 100 0 | I 92% |
| 94.2 | 106.2 | Bu (⊥ b) | 2.09 | 0.1 | 44 0 56 | I 63%, Lu 26% |
| 98.5 | 101.6 | Au (∥ b) | 8.00 | 0.3 | 0 100 0 | I 98% |
| 99.5 | 100.5 | Au (∥ b) | 0.899 | 0.0 | 0 100 0 | I 99% |
| 99.8 | 100.2 | Bu (⊥ b) | 0.393 | 0.0 | 19 0 81 | I 98% |
| 105.3 | 94.9 | Au (∥ b) | 2.99 | 0.1 | 0 100 0 | I 99% |
| 106.2 | 94.2 | Bu (⊥ b) | 7.24 | 0.3 | 63 0 37 | I 99% |
| 106.4 | 94.0 | Bu (⊥ b) | 2.02 | 0.1 | 60 0 40 | I 98% |
| 113.4 | 88.1 | Bu (⊥ b) | 3.96 | 0.1 | 92 0 8 | I 79%, Lu 18% |
| 115.2 | 86.8 | Bu (⊥ b) | 1.61 | 0.1 | 17 0 83 | I 99% |
| 115.3 | 86.7 | Au (∥ b) | 0.0320 | 0.0 | 0 100 0 | I 100% |
| 116.3 | 86.0 | Au (∥ b) | 1.26 | 0.0 | 0 100 0 | I 94% |
| 119.3 | 83.9 | Au (∥ b) | 12.7 | 0.5 | 0 100 0 | I 70%, Lu 29% |
| 124.5 | 80.3 | Bu (⊥ b) | 12.5 | 0.5 | 100 0 0 | I 70%, F 15%, Lu 15% |
| 129.4 | 77.3 | Au (∥ b) | 37.0 | 1.3 | 0 100 0 | I 63%, Lu 34% |
| 138.0 | 72.5 | Bu (⊥ b) | 57.0 | 2.1 | 40 0 60 | I 44%, Lu 35%, F 20% |
| 143.8 | 69.5 | Bu (⊥ b) | 45.7 | 1.7 | 99 0 1 | F 78% |
| 168.1 | 59.5 | Au (∥ b) | 50.2 | 1.8 | 0 100 0 | F 90% |
| 181.2 | 55.2 | Bu (⊥ b) | 217 | 7.9 | 40 0 60 | F 73%, Lu 20% |
| 210.0 | 47.6 | Au (∥ b) | 64.2 | 2.3 | 0 100 0 | Cr 85% |
| 214.0 | 46.7 | Bu (⊥ b) | 183 | 6.7 | 97 0 3 | Cr 83% |
| 215.8 | 46.3 | Au (∥ b) | 177 | 6.4 | 0 100 0 | Cr 86% |
| 225.4 | 44.4 | Au (∥ b) | 175 | 6.4 | 0 100 0 | Cr 85% |
| 226.3 | 44.2 | Au (∥ b) | 0.618 | 0.0 | 0 100 0 | Cr 87% |
| 228.4 | 43.8 | Bu (⊥ b) | 96.5 | 3.5 | 78 0 22 | Cr 85% |
| 231.8 | 43.1 | Bu (⊥ b) | 74.5 | 2.7 | 23 0 77 | Cr 87% |
| 236.2 | 42.3 | Bu (⊥ b) | 25.6 | 0.9 | 4 0 96 | Cr 87% |
| 246.2 | 40.6 | Bu (⊥ b) | 53.0 | 1.9 | 14 0 86 | Cr 87% |
| 309.6 | 32.3 | Bu (⊥ b) | 19.0 | 0.7 | 26 0 74 | F 96% |
| 327.0 | 30.6 | Au (∥ b) | 201 | 7.3 | 0 100 0 | F 87%; stretches Lu–F |
| 347.1 | 28.8 | Bu (⊥ b) | 128 | 4.7 | 41 0 59 | F 82%, Lu 17%; stretches Lu–F |
| 353.3 | 28.3 | Au (∥ b) | 220 | 8.0 | 0 100 0 | F 93%; stretches Lu–F |
| 410.3 | 24.4 | Bu (⊥ b) | 773 | 28.1 | 92 0 8 | F 92%; stretches Lu–F |
| 447.8 | 22.3 | Au (∥ b) | 48.9 | 1.8 | 0 100 0 | F 97%; stretches Lu–F |

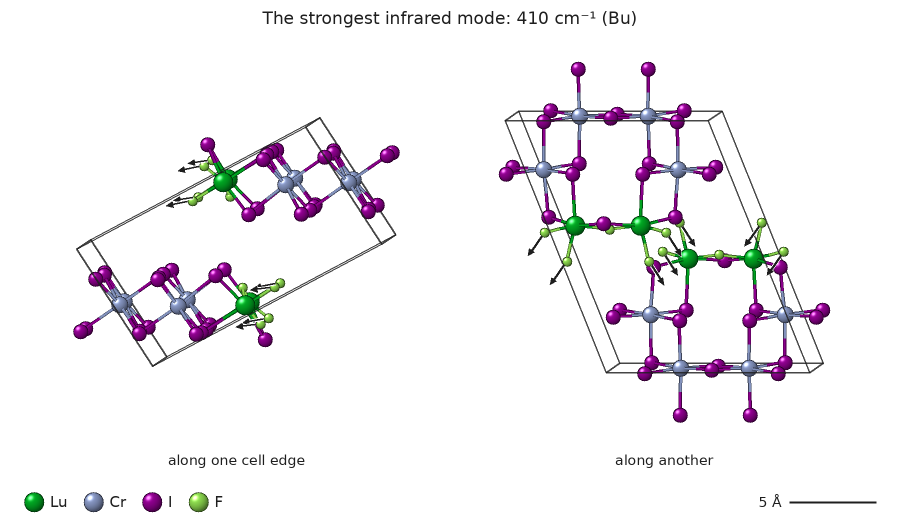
The strongest infrared mode of polymorph S1 of Lu2Cr3I12F3, at 410 cm⁻¹ (Bu). Its kinetic energy and motion: F 92%; stretches Lu–F. The arrows give the atoms' displacements, much enlarged and seen along two edges of the cell. Those under 15% of the largest are left out.

## The spectrum

A line's oscillator tensor is S(αβ) = 4π(e²/4πε₀) p(α) p(β)/V, with e²/4πε₀ = 14.400 eV Å and V = 1391.43 Å³, times 521.47² to put it in cm⁻². With ε∞, from the permittivity's run, in the last row:

| cm⁻¹ | S xx | yy | zz | yz | xz | xy |
| --- | --- | --- | --- | --- | --- | --- |
| 21.5 | 0 | 6 | 0 | 0 | 0 | 0 |
| 22.9 | 4 | 0 | 3 | 0 | 4 | 0 |
| 26.1 | 5 | 0 | 6 | 0 | -6 | 0 |
| 29.6 | 0 | 48 | 0 | 0 | 0 | 0 |
| 33.8 | 0 | 35 | 0 | 0 | 0 | 0 |
| 41.2 | 201 | 0 | 53 | 0 | -103 | 0 |
| 41.2 | 0 | 2 | 0 | 0 | 0 | 0 |
| 44.3 | 6 | 0 | 6 | 0 | 6 | 0 |
| 45.1 | 0 | 32 | 0 | 0 | 0 | 0 |
| 50.3 | 118 | 0 | 5 | 0 | -24 | 0 |
| 52.9 | 145 | 0 | 12 | 0 | 41 | 0 |
| 57.8 | 42 | 0 | 47 | 0 | -44 | 0 |
| 57.9 | 0 | 28 | 0 | 0 | 0 | 0 |
| 60.4 | 27 | 0 | 55 | 0 | 39 | 0 |
| 62.5 | 22 | 0 | 4 | 0 | 10 | 0 |
| 65.9 | 0 | 7 | 0 | 0 | 0 | 0 |
| 66.6 | 5 | 0 | 0 | 0 | -1 | 0 |
| 70.7 | 0 | 12 | 0 | 0 | 0 | 0 |
| 76.4 | 0 | 24 | 0 | 0 | 0 | 0 |
| 77.8 | 169 | 0 | 24 | 0 | -63 | 0 |
| 85.5 | 14 | 0 | 1 | 0 | 3 | 0 |
| 86.5 | 0 | 5 | 0 | 0 | 0 | 0 |
| 90.9 | 653 | 0 | 24 | 0 | -126 | 0 |
| 92.7 | 0 | 1526 | 0 | 0 | 0 | 0 |
| 94.2 | 66 | 0 | 85 | 0 | 75 | 0 |
| 98.5 | 0 | 580 | 0 | 0 | 0 | 0 |
| 99.5 | 0 | 65 | 0 | 0 | 0 | 0 |
| 99.8 | 5 | 0 | 23 | 0 | 11 | 0 |
| 105.3 | 0 | 217 | 0 | 0 | 0 | 0 |
| 106.2 | 333 | 0 | 192 | 0 | -253 | 0 |
| 106.4 | 87 | 0 | 59 | 0 | -72 | 0 |
| 113.4 | 264 | 0 | 23 | 0 | -79 | 0 |
| 115.2 | 20 | 0 | 97 | 0 | -44 | 0 |
| 115.3 | 0 | 2 | 0 | 0 | 0 | 0 |
| 116.3 | 0 | 91 | 0 | 0 | 0 | 0 |
| 119.3 | 0 | 918 | 0 | 0 | 0 | 0 |
| 124.5 | 906 | 0 | 4 | 0 | -64 | 0 |
| 129.4 | 0 | 2684 | 0 | 0 | 0 | 0 |
| 138.0 | 1654 | 0 | 2478 | 0 | -2025 | 0 |
| 143.8 | 3287 | 0 | 26 | 0 | 290 | 0 |
| 168.1 | 0 | 3640 | 0 | 0 | 0 | 0 |
| 181.2 | 6360 | 0 | 9387 | 0 | -7727 | 0 |
| 210.0 | 0 | 4661 | 0 | 0 | 0 | 0 |
| 214.0 | 12913 | 0 | 366 | 0 | -2175 | 0 |
| 215.8 | 0 | 12842 | 0 | 0 | 0 | 0 |
| 225.4 | 0 | 12683 | 0 | 0 | 0 | 0 |
| 226.3 | 0 | 45 | 0 | 0 | 0 | 0 |
| 228.4 | 5462 | 0 | 1543 | 0 | -2903 | 0 |
| 231.8 | 1265 | 0 | 4143 | 0 | -2290 | 0 |
| 236.2 | 65 | 0 | 1794 | 0 | 342 | 0 |
| 246.2 | 552 | 0 | 3295 | 0 | 1348 | 0 |
| 309.6 | 356 | 0 | 1022 | 0 | -603 | 0 |
| 327.0 | 0 | 14618 | 0 | 0 | 0 | 0 |
| 347.1 | 3794 | 0 | 5478 | 0 | 4559 | 0 |
| 353.3 | 0 | 15928 | 0 | 0 | 0 | 0 |
| 410.3 | 51452 | 0 | 4639 | 0 | -15450 | 0 |
| 447.8 | 0 | 3547 | 0 | 0 | 0 | 0 |
| ε∞ | 4.508 | 4.919 | 4.075 | 0.000 | -0.363 | 0.000 |

Each line is a damped oscillator, which adds S/(ω₀² − ω² − iγω) to ε∞. A harmonic calculation gives no γ, so for drawing and tabulating the curves it is set to 3 cm⁻¹ plus 2% of ω₀, which is a setting and not a result. The peaks' heights rest on that, and their areas don't. With the complex index N = √ε, the reflectivity at normal incidence is |(N − 1)/(N + 1)|² and the absorption coefficient is 4πω Im N, with ω in cm⁻¹. Where a line is strong enough for its longitudinal frequency to lie well above it compared with the damping, the real part of the permittivity along its polarisation is negative over much of the range between the two, so light of that polarisation is strongly reflected there (a reststrahlen band), with a peak reflectivity that depends on the assumed damping. The permittivity has off-diagonal entries, which mix the polarisations, so these curves from its diagonal are approximate.

| cm⁻¹ | ε xx (real, imaginary) | ε yy (real, imaginary) | ε zz (real, imaginary) | Reflectivity along x, y, z (%) | Mean absorption (cm⁻¹) |
| --- | --- | --- | --- | --- | --- |
| 5 | 6.21, 0.00 | 6.59, 0.00 | 4.91, 0.00 | 18.3 19.3 14.3 | 0.0454 |
| 10 | 6.23, 0.01 | 6.61, 0.01 | 4.92, 0.00 | 18.3 19.4 14.3 | 0.201 |
| 15 | 6.26, 0.02 | 6.64, 0.02 | 4.93, 0.01 | 18.4 19.4 14.4 | 0.578 |
| 20 | 6.31, 0.04 | 6.71, 0.08 | 4.96, 0.02 | 18.5 19.6 14.5 | 2.34 |
| 25 | 6.33, 0.10 | 6.75, 0.10 | 4.96, 0.07 | 18.6 19.7 14.5 | 5.81 |
| 30 | 6.40, 0.07 | 6.58, 0.49 | 4.94, 0.03 | 18.8 19.3 14.4 | 14.8 |
| 35 | 6.62, 0.15 | 6.36, 0.26 | 5.01, 0.04 | 19.4 18.7 14.6 | 13.4 |
| 40 | 6.93, 1.00 | 6.54, 0.09 | 5.10, 0.27 | 20.5 19.2 15.0 | 44.7 |
| 45 | 6.02, 0.42 | 6.56, 0.23 | 4.83, 0.12 | 17.8 19.2 14.0 | 29.8 |
| 50 | 6.37, 0.91 | 6.58, 0.07 | 4.95, 0.09 | 19.0 19.3 14.4 | 44.6 |
| 55 | 5.62, 0.54 | 6.71, 0.09 | 5.01, 0.15 | 16.7 19.6 14.6 | 37.8 |
| 60 | 5.82, 0.35 | 6.70, 0.11 | 4.85, 0.33 | 17.2 19.6 14.2 | 42.4 |
| 65 | 5.93, 0.17 | 6.83, 0.10 | 4.80, 0.08 | 17.5 19.9 13.9 | 19.4 |
| 70 | 6.16, 0.13 | 6.96, 0.13 | 4.90, 0.04 | 18.1 20.3 14.3 | 17.6 |
| 75 | 6.44, 0.28 | 7.13, 0.17 | 4.98, 0.06 | 18.9 20.7 14.5 | 31.8 |
| 80 | 6.17, 0.38 | 7.34, 0.21 | 4.98, 0.07 | 18.2 21.3 14.5 | 44.0 |
| 85 | 6.59, 0.36 | 7.85, 0.41 | 5.07, 0.06 | 19.3 22.5 14.8 | 56.3 |
| 90 | 6.72, 1.46 | 8.77, 1.70 | 5.17, 0.14 | 20.3 25.1 15.2 | 225 |
| 95 | 5.67, 0.62 | 5.78, 2.31 | 5.09, 0.25 | 16.9 19.2 14.9 | 261 |
| 100 | 6.19, 0.34 | 5.48, 1.48 | 5.19, 0.19 | 18.2 17.1 15.2 | 177 |
| 105 | 6.53, 0.82 | 6.04, 0.83 | 5.30, 0.46 | 19.4 18.0 15.7 | 189 |
| 110 | 6.22, 0.57 | 6.46, 0.46 | 5.05, 0.26 | 18.4 19.0 14.8 | 120 |
| 115 | 6.26, 0.64 | 7.19, 0.81 | 5.16, 0.30 | 18.6 21.1 15.2 | 166 |
| 120 | 6.82, 0.62 | 6.55, 1.77 | 5.28, 0.17 | 20.0 20.2 15.5 | 250 |
| 125 | 6.38, 1.55 | 7.24, 1.43 | 5.55, 0.21 | 19.6 21.6 16.4 | 322 |
| 130 | 6.66, 0.74 | 5.12, 3.71 | 5.97, 0.41 | 19.7 21.0 17.7 | 546 |
| 135 | 7.74, 1.55 | 4.68, 0.87 | 6.62, 1.56 | 22.8 14.0 20.2 | 440 |
| 140 | 6.64, 2.99 | 5.45, 0.37 | 3.70, 2.17 | 22.2 16.1 13.9 | 698 |
| 145 | 3.78, 3.71 | 5.92, 0.26 | 4.15, 0.56 | 19.3 17.5 11.9 | 644 |
| 150 | 4.11, 0.94 | 6.31, 0.25 | 4.67, 0.28 | 12.2 18.6 13.6 | 216 |
| 155 | 4.98, 0.45 | 6.72, 0.32 | 5.05, 0.23 | 14.7 19.7 14.8 | 139 |
| 160 | 5.57, 0.35 | 7.29, 0.58 | 5.41, 0.26 | 16.4 21.2 15.9 | 159 |
| 165 | 6.11, 0.38 | 8.02, 1.87 | 5.85, 0.37 | 18.0 23.7 17.3 | 333 |
| 170 | 6.75, 0.58 | 5.02, 2.66 | 6.53, 0.68 | 19.8 18.2 19.3 | 584 |
| 175 | 7.74, 1.34 | 5.44, 0.76 | 7.73, 1.81 | 22.6 16.3 23.0 | 533 |
| 180 | 7.38, 4.90 | 6.13, 0.43 | 6.94, 7.04 | 26.7 18.1 30.5 | 1630 |
| 185 | 3.38, 2.44 | 6.68, 0.38 | 0.74, 3.37 | 14.2 19.6 21.2 | 1447 |
| 190 | 4.56, 0.91 | 7.22, 0.43 | 2.11, 1.02 | 13.7 21.0 5.7 | 504 |
| 195 | 5.51, 0.66 | 7.89, 0.59 | 3.00, 0.50 | 16.4 22.6 7.5 | 317 |
| 200 | 6.41, 0.78 | 8.84, 0.99 | 3.54, 0.33 | 19.0 24.8 9.5 | 341 |
| 205 | 7.59, 1.39 | 10.33, 2.20 | 3.96, 0.29 | 22.3 28.3 11.0 | 570 |
| 210 | 9.14, 4.00 | 10.46, 5.89 | 4.33, 0.36 | 27.9 32.0 12.4 | 1418 |
| 215 | 3.26, 8.06 | 7.70, 9.74 | 4.52, 0.54 | 32.9 35.8 13.2 | 2982 |
| 220 | 2.21, 2.90 | 3.72, 6.30 | 4.95, 0.59 | 15.2 27.8 14.6 | 2139 |
| 225 | 3.98, 2.82 | 2.56, 8.73 | 5.63, 1.30 | 16.5 35.3 17.3 | 2592 |
| 230 | 1.99, 3.73 | -0.90, 3.64 | 5.06, 3.11 | 19.4 33.1 19.3 | 3127 |
| 235 | 1.63, 1.54 | 0.84, 1.38 | 3.00, 2.71 | 7.6 8.2 14.7 | 1865 |
| 240 | 2.46, 0.73 | 1.98, 0.72 | 2.91, 1.53 | 5.9 4.2 9.8 | 921 |
| 245 | 2.96, 0.62 | 2.70, 0.46 | 3.11, 1.98 | 7.6 6.2 11.9 | 878 |
| 250 | 3.12, 0.39 | 3.19, 0.32 | 2.16, 1.09 | 7.9 8.1 6.1 | 586 |
| 255 | 3.42, 0.23 | 3.55, 0.25 | 2.60, 0.43 | 8.9 9.5 5.8 | 276 |
| 260 | 3.66, 0.16 | 3.83, 0.20 | 2.94, 0.23 | 9.8 10.5 7.0 | 176 |
| 265 | 3.84, 0.13 | 4.07, 0.17 | 3.16, 0.15 | 10.5 11.4 7.9 | 132 |
| 270 | 3.99, 0.11 | 4.28, 0.15 | 3.33, 0.11 | 11.1 12.1 8.5 | 108 |
| 275 | 4.12, 0.10 | 4.46, 0.15 | 3.45, 0.09 | 11.6 12.8 9.0 | 95.2 |
| 280 | 4.23, 0.09 | 4.63, 0.14 | 3.56, 0.08 | 12.0 13.4 9.4 | 88.3 |
| 285 | 4.34, 0.08 | 4.80, 0.15 | 3.65, 0.07 | 12.3 14.0 9.8 | 86.5 |
| 290 | 4.43, 0.08 | 4.98, 0.16 | 3.74, 0.07 | 12.7 14.5 10.1 | 89.9 |
| 295 | 4.53, 0.08 | 5.17, 0.18 | 3.82, 0.08 | 13.0 15.1 10.5 | 101 |
| 300 | 4.62, 0.10 | 5.38, 0.22 | 3.92, 0.12 | 13.3 15.8 10.8 | 126 |
| 305 | 4.72, 0.14 | 5.65, 0.30 | 4.02, 0.23 | 13.7 16.7 11.2 | 194 |
| 310 | 4.73, 0.20 | 6.00, 0.44 | 3.87, 0.41 | 13.7 17.7 10.8 | 312 |
| 315 | 4.77, 0.14 | 6.50, 0.75 | 3.78, 0.21 | 13.8 19.3 10.3 | 308 |
| 320 | 4.88, 0.12 | 7.20, 1.63 | 3.90, 0.13 | 14.2 21.6 10.7 | 486 |
| 325 | 5.00, 0.13 | 6.79, 4.19 | 4.02, 0.13 | 14.6 24.6 11.2 | 1131 |
| 330 | 5.14, 0.16 | 3.21, 3.54 | 4.15, 0.16 | 15.1 18.2 11.7 | 1329 |
| 335 | 5.31, 0.24 | 3.54, 1.55 | 4.32, 0.26 | 15.6 11.7 12.3 | 727 |
| 340 | 5.53, 0.45 | 4.45, 1.13 | 4.54, 0.55 | 16.3 13.6 13.2 | 701 |
| 345 | 5.49, 1.04 | 5.34, 1.54 | 4.38, 1.38 | 16.6 16.8 13.8 | 1263 |
| 350 | 4.71, 0.92 | 5.64, 3.36 | 3.15, 1.20 | 14.2 21.0 9.5 | 1795 |
| 355 | 4.81, 0.44 | 2.40, 4.15 | 3.16, 0.47 | 14.1 20.9 8.1 | 1972 |
| 360 | 5.06, 0.29 | 1.76, 1.72 | 3.37, 0.23 | 14.8 8.7 8.7 | 1082 |
| 365 | 5.30, 0.26 | 2.39, 0.78 | 3.52, 0.14 | 15.6 5.8 9.3 | 525 |
| 370 | 5.53, 0.27 | 2.86, 0.44 | 3.62, 0.10 | 16.3 6.9 9.7 | 333 |
| 375 | 5.79, 0.32 | 3.19, 0.29 | 3.71, 0.08 | 17.1 8.1 10.0 | 264 |
| 380 | 6.10, 0.40 | 3.42, 0.21 | 3.78, 0.08 | 18.0 8.9 10.3 | 250 |
| 385 | 6.49, 0.55 | 3.59, 0.16 | 3.86, 0.08 | 19.1 9.6 10.6 | 274 |
| 390 | 7.03, 0.82 | 3.73, 0.13 | 3.93, 0.10 | 20.6 10.1 10.9 | 344 |
| 395 | 7.79, 1.34 | 3.85, 0.10 | 4.03, 0.14 | 22.8 10.5 11.2 | 499 |
| 400 | 8.90, 2.58 | 3.94, 0.09 | 4.15, 0.25 | 26.0 10.9 11.7 | 857 |
| 405 | 9.80, 5.93 | 4.03, 0.08 | 4.25, 0.55 | 31.3 11.2 12.3 | 1803 |
| 410 | 4.80, 11.17 | 4.10, 0.07 | 3.82, 1.02 | 38.6 11.5 11.3 | 3770 |
| 415 | -1.27, 6.57 | 4.18, 0.07 | 3.28, 0.60 | 40.0 11.8 8.8 | 3786 |
| 420 | -0.59, 2.80 | 4.24, 0.07 | 3.36, 0.26 | 28.8 12.0 8.7 | 2469 |
| 425 | 0.55, 1.43 | 4.32, 0.08 | 3.47, 0.14 | 10.7 12.3 9.1 | 1347 |
| 430 | 1.34, 0.85 | 4.39, 0.10 | 3.55, 0.09 | 3.3 12.5 9.4 | 714 |
| 435 | 1.88, 0.56 | 4.48, 0.15 | 3.61, 0.06 | 3.3 12.9 9.6 | 458 |
| 440 | 2.26, 0.39 | 4.58, 0.28 | 3.66, 0.04 | 4.4 13.2 9.8 | 378 |
| 445 | 2.55, 0.29 | 4.54, 0.57 | 3.69, 0.03 | 5.4 13.3 9.9 | 435 |
| 450 | 2.77, 0.22 | 4.10, 0.60 | 3.72, 0.03 | 6.3 11.8 10.0 | 421 |
| 455 | 2.95, 0.18 | 4.02, 0.29 | 3.74, 0.02 | 7.0 11.2 10.1 | 248 |
| 460 | 3.09, 0.15 | 4.10, 0.15 | 3.76, 0.02 | 7.6 11.5 10.2 | 159 |
| 465 | 3.21, 0.12 | 4.18, 0.09 | 3.78, 0.02 | 8.0 11.8 10.3 | 117 |
| 470 | 3.31, 0.10 | 4.24, 0.06 | 3.79, 0.01 | 8.4 12.0 10.3 | 92.2 |
| 475 | 3.39, 0.09 | 4.29, 0.05 | 3.81, 0.01 | 8.8 12.2 10.4 | 76.2 |
| 480 | 3.47, 0.08 | 4.32, 0.04 | 3.82, 0.01 | 9.1 12.3 10.4 | 64.8 |
| 485 | 3.53, 0.07 | 4.35, 0.03 | 3.83, 0.01 | 9.3 12.4 10.5 | 56.2 |
| 490 | 3.59, 0.06 | 4.38, 0.03 | 3.84, 0.01 | 9.6 12.5 10.5 | 49.6 |
| 495 | 3.64, 0.05 | 4.40, 0.02 | 3.85, 0.01 | 9.7 12.6 10.5 | 44.2 |
| 500 | 3.68, 0.05 | 4.43, 0.02 | 3.86, 0.01 | 9.9 12.6 10.6 | 39.8 |
| 505 | 3.73, 0.04 | 4.45, 0.02 | 3.86, 0.01 | 10.1 12.7 10.6 | 36.1 |
| 510 | 3.76, 0.04 | 4.46, 0.02 | 3.87, 0.01 | 10.2 12.8 10.6 | 33.0 |
| 515 | 3.80, 0.03 | 4.48, 0.02 | 3.88, 0.01 | 10.4 12.8 10.7 | 30.4 |
| 520 | 3.83, 0.03 | 4.49, 0.01 | 3.88, 0.01 | 10.5 12.9 10.7 | 28.1 |

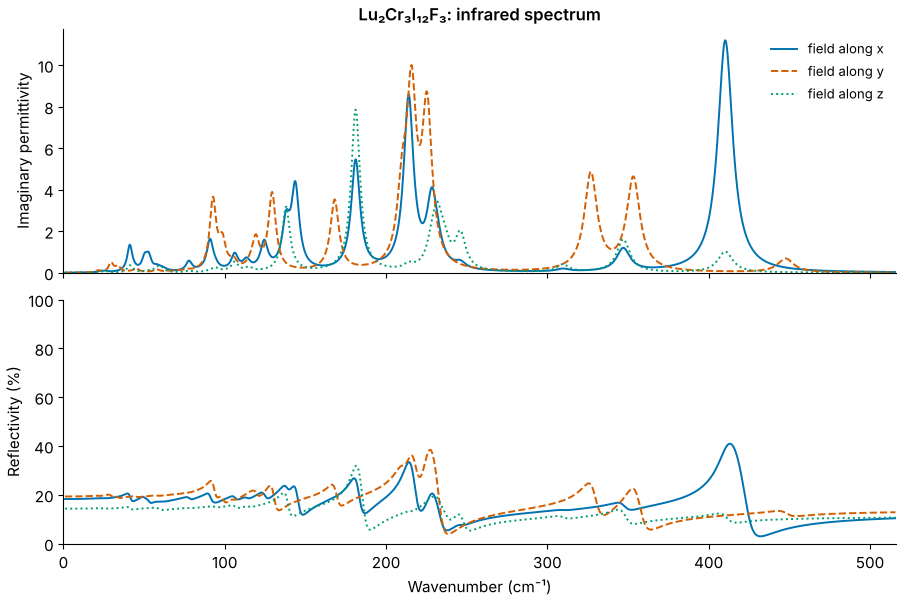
The imaginary permittivity (top) and the reflectivity at normal incidence (bottom) of polymorph S1 of Lu2Cr3I12F3, for light polarised along each Cartesian axis. Each line has an assumed width of 3 cm⁻¹ plus 2% of its frequency.

Without damping, the widest bands of negative permittivity are 411–425 cm⁻¹ along x; 226–234 cm⁻¹ along y; 181–187 cm⁻¹ along z.

## Error bars

The whole strength is 2748 ± 1 km/mol per formula unit. Worked out again, it changes by 1.0 with the field's response from the other k-mesh.

The error bars are numerical, and rounded up. They leave out the functional's own error, which is usually the larger, and all effects of temperature.

## Limits

Widths are assumed. Overtones, combinations, free carriers and the shifts that a powder's grains cause are left out.
